# Growing a film: the amorphous limit and substrates: Na2Li3In2Cu3Ag2Sn4S2O12, polymorph F1

The nominal charges in Na2Li3In2Cu3Ag2Sn4S2O12 are Na +1, Li +1, In +1, Cu +1, Ag +1, Sn +4, S -2 and O -2.

Five copies of S1, of 120 atoms each, were melted in the learned potential at 2500 K, which is superheated and no melting point, and held there for 8 ps. Each liquid was relaxed as it stood, and also cooled from 1875 to 500 K at 43 K/ps and then relaxed.

To melt it, the crystal was expanded and heated in steps. The slowest element's mean square displacement in each step, as the median of the five, and then in each held liquid over its second half:
```
1200 K  0.23 Å²
1600 K  0.50 Å²
2000 K  0.97 Å²
2500 K  5.38 Å²
in the liquids: 12.1 19.9 11.8 8.6 14.8 Å²
```

Energies in meV/atom at 0 K. Strongest Bragg peak (S1 has 0.92; above 0.5 not counted as a glass). Share of the nominal anions bonded to another one.
```
melt  quench   E - E(S1)  V/V(S1)  Bragg peak  paired anions
   1  at once     +201.2     1.04        0.22           0.07
   2  at once     +200.5     1.05        0.17           0.07
   3  at once     +165.2     1.02        0.23           0.00
   4  at once     +211.3     1.00        0.18           0.07  not fully relaxed
   5  at once     +177.7     0.99        0.23           0.04
   1  cooled      +136.3     1.01        0.20           0.07
   2  cooled      +124.2     0.98        0.20           0.07
   3  cooled       +92.1     0.96        0.29           0.00
   4  cooled      +117.1     0.94        0.23           0.07
   5  cooled      +122.4     0.97        0.17           0.04
at once: 5 glasses, lowest +165.2, mean +191.2, standard deviation 19.0
cooled: 5 glasses, lowest +92.1, mean +118.4, standard deviation 16.3
```

The samples are small and were cooled in picoseconds, so a real amorphous film would lie lower, and the limit is an upper bound. The standard deviation is between melts, and leaves out the error of the potential. Only lattices were compared, with nothing calculated of the interface or of reactions at it. Matches in large cells often arise by chance.

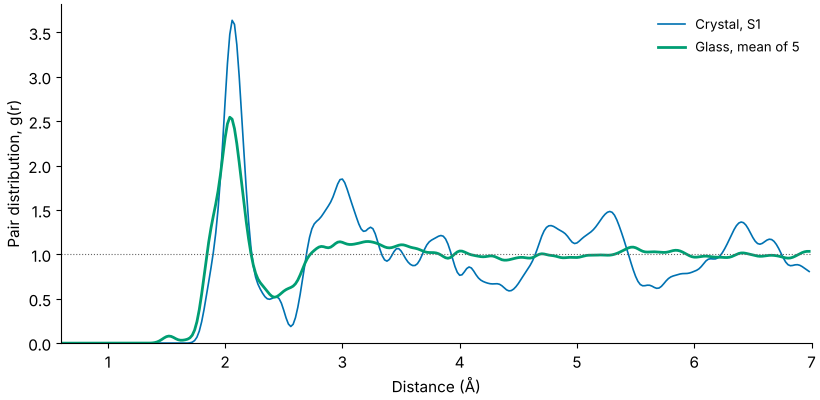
The pair distribution of all atoms in S1 and in the cooled glasses, broadened by 0.05 Å.

Each close polymorph's matches follow. Planes are indexed in the conventional cell on the first line, and a positive strain stretches the film.

```
F1: P1, a b c 5.366 8.980 9.381, angles 110.6 90.2 91.8, from DFT, at this ordering's positions with shared sites taken as one
substrate  face        film plane  cells, film:substrate  area (Å²)  film's strains (%)
SiC        (0 0 0 1)   (0 1 0)                       1:6       49.1  -0.74 -1.72
AlN        (0 0 0 1)   (0 1 0)                       1:6       50.0  +0.15 -0.84
LaAlO3     (0 0 0 1)   (0 1 0)                       1:2       49.6  -0.24 -1.22
SrTiO3     (1 1 1)     (0 1 0)                       1:2       52.6  +2.74 +1.73
CaF2       (1 1 0)     (0 1 1)                       1:4       82.9  +2.01 +0.28
MgO        (0 0 1)     (1 0 0)                       1:9       78.9  +2.14 -2.04
substrates that match: 14 of 29, the first 6 shown
```

```
S8: P1, a b c 9.001 9.382 10.717, angles 90.1 92.1 110.8, from DFT
substrate  face        film plane  cells, film:substrate  area (Å²)  film's strains (%)
MgO        (0 0 1)     (0 0 1)                       1:9       78.9  +2.21 -2.27
AlN        (0 0 0 1)   (1 0 0)                      1:12      100.0  +0.27 -0.84
LaAlO3     (0 0 0 1)   (1 0 0)                       1:4       99.2  -0.12 -1.22
SiC        (0 0 0 1)   (1 0 0)                      1:12       98.2  -0.62 -1.72
Au         (1 1 1)     (1 -1 0)                     1:15      109.3  +0.14 -2.42
SrTiO3     (1 1 1)     (1 0 0)                       1:4      105.2  +2.87 +1.73
substrates that match: 6 of 29
```

```
S7: P1, a b c 8.987 9.371 10.722, angles 90.1 92.0 110.5, from DFT
substrate  face        film plane  cells, film:substrate  area (Å²)  film's strains (%)
MgO        (0 0 1)     (0 0 1)                       1:9       78.9  +2.06 -2.01
AlN        (0 0 0 1)   (1 0 0)                      1:12      100.0  +0.21 -0.72
LaAlO3     (0 0 0 1)   (1 0 0)                       1:4       99.2  -0.17 -1.10
SiC        (0 0 0 1)   (1 0 0)                      1:12       98.2  -0.68 -1.60
Au         (1 1 1)     (1 -1 0)                     1:15      109.3  +0.03 -2.51
SrTiO3     (1 1 1)     (1 0 0)                       1:4      105.2  +2.81 +1.86
substrates that match: 6 of 29
```

```
S3: P1, a b c 9.008 9.366 10.737, angles 90.1 91.4 110.6, from DFT
substrate  face        film plane  cells, film:substrate  area (Å²)  film's strains (%)
MgO        (0 0 1)     (0 0 1)                       1:9       78.9  +2.14 -2.19
AlN        (0 0 0 1)   (1 0 0)                      1:12      100.0  +0.08 -0.68
LaAlO3     (0 0 0 1)   (1 0 0)                       1:4       99.2  -0.30 -1.06
SiC        (0 0 0 1)   (1 0 0)                      1:12       98.2  -0.80 -1.56
SrTiO3     (1 1 1)     (1 0 0)                       1:4      105.2  +2.68 +1.90
Au         (1 1 1)     (1 -1 0)                     1:15      109.3  +0.22 -2.81
substrates that match: 6 of 29
```

```
S4: P1, a b c 5.372 8.998 17.694, angles 82.1 89.1 88.5, from DFT
substrate  face        film plane  cells, film:substrate  area (Å²)  film's strains (%)
SiC        (0 0 0 1)   (0 0 1)                       1:6       49.1  +2.96 -1.31
AlN        (0 0 0 1)   (0 1 1)                      1:12      100.0  +0.04 -0.61
LaAlO3     (0 0 0 1)   (0 1 1)                       1:4       99.2  -0.34 -1.00
Al2O3      (0 1 -1 2)  (0 0 1)                       2:4       97.2  +2.02 -1.39
GaAs       (1 1 1)     (0 0 1)                       2:7       96.7  +2.20 -2.04
CaF2       (1 1 0)     (0 1 1)                       1:5      103.6  +2.26 +0.75
substrates that match: 10 of 29, the first 6 shown
```

```
S5: P1, a b c 10.383 10.462 10.610, angles 61.6 61.5 62.5, from DFT
substrate  face        film plane  cells, film:substrate  area (Å²)  film's strains (%)
AlN        (0 0 0 1)   (1 1 1)                      1:12      100.0  +0.08 -0.69
LaAlO3     (0 0 0 1)   (1 1 1)                       1:4       99.2  -0.30 -1.07
MgO        (1 1 1)     (1 1 1)                      1:13       98.7  -0.57 -1.33
SiC        (0 0 0 1)   (1 1 1)                      1:12       98.2  -0.80 -1.57
GaAs       (1 1 1)     (0 1 0)                       1:7       96.7  +1.93 -1.98
Al2O3      (0 1 -1 2)  (0 1 0)                       1:4       97.2  +2.01 -1.56
substrates that match: 11 of 29, the first 6 shown
```

```
S9: P1, a b c 5.364 10.466 15.048, angles 92.7 91.1 91.8, from DFT
substrate  face        film plane  cells, film:substrate  area (Å²)  film's strains (%)
LaAlO3     (0 1 -1 2)  (0 0 1)                       1:2       57.2  +2.93 -1.01
CaF2       (1 1 0)     (0 1 0)                       1:4       82.9  +2.41 +0.27
SiC        (0 0 0 1)   (0 1 0)                      1:10       81.8  +2.46 -1.03
Si         (1 1 0)     (0 1 0)                       1:4       83.5  +2.82 +0.67
GaP        (1 1 0)     (0 1 0)                       1:4       83.7  +2.91 +0.75
AlN        (0 0 0 1)   (0 1 1)                      1:12      100.0  +0.16 -0.66
substrates that match: 9 of 29, the first 6 shown
```

```
S1: P1, a b c 10.624 10.675 11.083, angles 64.5 63.7 60.2, from DFT
substrate  face        film plane  cells, film:substrate  area (Å²)  film's strains (%)
SiC        (0 0 0 1)   (0 0 1)                      1:12       98.2  +0.24 -0.47
MgO        (1 1 1)     (0 0 1)                      1:13       98.7  +0.48 -0.23
LaAlO3     (0 0 0 1)   (0 0 1)                       1:4       99.2  +0.75 +0.04
Ge         (1 1 1)     (0 0 1)                       1:7       96.9  -0.43 -1.13
AlN        (0 0 0 1)   (0 0 1)                      1:12      100.0  +1.13 +0.42
GaAs       (1 1 1)     (0 0 1)                       1:7       96.7  -0.51 -1.21
substrates that match: 11 of 29, the first 6 shown
```

```
S15: P1, a b c 10.599 10.635 11.311, angles 62.9 63.8 60.6, from DFT
substrate  face        film plane  cells, film:substrate  area (Å²)  film's strains (%)
SiC        (0 0 0 1)   (0 0 1)                      1:12       98.2  +0.61 -0.57
MgO        (1 1 1)     (0 0 1)                      1:13       98.7  +0.85 -0.33
LaAlO3     (0 0 0 1)   (0 0 1)                       1:4       99.2  +1.12 -0.06
Ge         (1 1 1)     (0 0 1)                       1:7       96.9  -0.06 -1.23
GaAs       (1 1 1)     (0 0 1)                       1:7       96.7  -0.14 -1.31
AlN        (0 0 0 1)   (0 0 1)                      1:12      100.0  +1.51 +0.32
substrates that match: 7 of 29, the first 6 shown
```

Those substrates' conventional cells, in Å, as relaxed in r²SCAN+rVV10:
```
SiC      P6_3mc    3.074 3.074 10.063
AlN      P6_3mc    3.101 3.101 4.969
LaAlO3   R-3c      5.351 5.351 13.075
SrTiO3   Pm-3m     3.897 3.897 3.897
CaF2     Fm-3m     5.413 5.413 5.413
MgO      Fm-3m     4.187 4.187 4.187
Au       Fm-3m     4.103 4.103 4.103
Al2O3    R-3c      4.750 4.750 12.962
GaAs     F-43m     5.649 5.649 5.649
Si       Fd-3m     5.434 5.434 5.434
GaP      F-43m     5.439 5.439 5.439
Ge       Fd-3m     5.654 5.654 5.654
```
